# Raman spectrum: Ag4B2OF8, polymorph S38

The nominal charges in Ag4B2OF8 are Ag +1, B +3, O -2 and F -1.

## The Raman tensors

A vibration scatters light if it changes the polarisability. The modes are from r²SCAN+rVV10. Third-order perturbation theory in r²SCAN, in our DFT code, gives how a shift of each atom changes the cell's polarisability. It also gives an estimate of its own error.

It returned these slopes of the polarisability in Å², for a shift of each atom along each axis, and 0.0188 Å² as its estimate of any one's error. They were then made to sum to zero over the atoms, and averaged over the symmetry.

| Atom | Shift | xx | yy | zz | yz | xz | xy |
| --- | --- | --- | --- | --- | --- | --- | --- |
| B1 | x | 0.1384 | -0.1533 | 1.0122 | 0.2139 | 0.3746 | -0.1856 |
| B1 | y | 1.3774 | 1.8595 | 1.0855 | 0.2981 | -0.0925 | 0.4307 |
| B1 | z | 0.1969 | -0.2923 | -0.7084 | -0.2600 | -0.3028 | 0.0591 |
| B2 | x | -0.2852 | 0.3389 | 1.6440 | 0.2785 | 0.2116 | -0.3446 |
| B2 | y | 1.3700 | 1.0938 | 1.3400 | 0.6179 | 0.6806 | 0.2907 |
| B2 | z | -0.2035 | 0.4978 | 0.2297 | -0.2270 | -0.2020 | -0.0693 |
| B3 | x | 0.2852 | -0.3389 | -1.6440 | -0.2785 | -0.2116 | 0.3446 |
| B3 | y | -1.3700 | -1.0938 | -1.3400 | -0.6179 | -0.6806 | -0.2907 |
| B3 | z | 0.2035 | -0.4978 | -0.2297 | 0.2270 | 0.2020 | 0.0693 |
| B4 | x | -0.1384 | 0.1533 | -1.0122 | -0.2139 | -0.3746 | 0.1856 |
| B4 | y | -1.3774 | -1.8595 | -1.0855 | -0.2981 | 0.0925 | -0.4307 |
| B4 | z | -0.1969 | 0.2923 | 0.7084 | 0.2600 | 0.3028 | -0.0591 |
| O1 | x | -0.1058 | 0.1881 | 0.3410 | 0.3712 | 0.1420 | -0.0358 |
| O1 | y | -0.0264 | -0.3528 | 0.1110 | 0.2905 | 0.3600 | -0.0084 |
| O1 | z | 1.2093 | 1.4476 | 1.7134 | 0.1806 | 0.3857 | 0.2917 |
| O2 | x | 0.1058 | -0.1881 | -0.3410 | -0.3712 | -0.1420 | 0.0358 |
| O2 | y | 0.0264 | 0.3528 | -0.1110 | -0.2905 | -0.3600 | 0.0084 |
| O2 | z | -1.2093 | -1.4476 | -1.7134 | -0.1806 | -0.3857 | -0.2917 |
| F1 | x | -0.1953 | -0.1914 | -0.3979 | -0.1009 | -0.0958 | -0.4214 |
| F1 | y | -0.5176 | -1.0572 | -0.8252 | 0.0646 | -0.3159 | 0.1861 |
| F1 | z | 0.1449 | 0.0529 | -1.2719 | -0.2005 | -0.3315 | 0.2481 |
| F2 | x | -0.3495 | -0.4296 | -0.2595 | 0.0651 | 0.1720 | -0.5029 |
| F2 | y | 0.1225 | -0.7384 | -0.2410 | 0.5813 | 0.4355 | 0.0937 |
| F2 | z | 0.7107 | 1.2120 | 1.3705 | -0.4841 | -0.2821 | 0.2976 |
| F3 | x | 0.3495 | 0.4296 | 0.2595 | -0.0651 | -0.1720 | 0.5029 |
| F3 | y | -0.1225 | 0.7384 | 0.2410 | -0.5813 | -0.4355 | -0.0937 |
| F3 | z | -0.7107 | -1.2120 | -1.3705 | 0.4841 | 0.2821 | -0.2976 |
| F4 | x | 0.1953 | 0.1914 | 0.3979 | 0.1009 | 0.0958 | 0.4214 |
| F4 | y | 0.5176 | 1.0572 | 0.8252 | -0.0646 | 0.3159 | -0.1861 |
| F4 | z | -0.1449 | -0.0529 | 1.2719 | 0.2005 | 0.3315 | -0.2481 |
| F5 | x | -1.2425 | -0.8075 | 0.3757 | -0.2979 | -0.1741 | 0.5309 |
| F5 | y | 0.3843 | -0.3713 | -0.0012 | -0.0396 | -0.3845 | -1.3458 |
| F5 | z | -1.1678 | -0.4801 | 0.6573 | 0.5274 | 0.3227 | 0.3336 |
| F6 | x | -0.9585 | -0.0119 | 0.5060 | 0.0795 | 0.2968 | 0.2285 |
| F6 | y | 0.4107 | -0.3180 | 0.0982 | 0.2591 | 0.0171 | -1.0983 |
| F6 | z | 0.2185 | -0.3098 | -0.8788 | 0.2486 | 0.4341 | -0.6310 |
| F7 | x | -0.4513 | -0.1603 | -0.5118 | 0.1224 | 0.1712 | 0.5341 |
| F7 | y | 0.0509 | 0.0512 | -0.3166 | 0.2726 | -0.0425 | -0.5952 |
| F7 | z | 0.7317 | 0.6197 | 1.7520 | 0.1375 | -0.0241 | -0.0223 |
| F8 | x | -0.3443 | 0.1167 | -0.5107 | 0.0302 | -0.2821 | 0.5423 |
| F8 | y | 0.1768 | 0.0352 | -0.1411 | -0.3479 | -0.1776 | -0.7105 |
| F8 | z | -0.6279 | -0.6792 | -1.5769 | 0.3024 | -0.3203 | -0.0579 |
| F9 | x | 0.3443 | -0.1167 | 0.5107 | -0.0302 | 0.2821 | -0.5423 |
| F9 | y | -0.1768 | -0.0352 | 0.1411 | 0.3479 | 0.1776 | 0.7105 |
| F9 | z | 0.6279 | 0.6792 | 1.5769 | -0.3024 | 0.3203 | 0.0579 |
| F10 | x | 0.4513 | 0.1603 | 0.5118 | -0.1224 | -0.1712 | -0.5341 |
| F10 | y | -0.0509 | -0.0512 | 0.3166 | -0.2726 | 0.0425 | 0.5952 |
| F10 | z | -0.7317 | -0.6197 | -1.7520 | -0.1375 | 0.0241 | 0.0223 |
| F11 | x | 1.8674 | 1.2452 | 0.4722 | -0.1037 | -0.3272 | 0.2274 |
| F11 | y | -0.4800 | -1.3179 | -0.5607 | -0.0613 | 0.0137 | 0.3276 |
| F11 | z | 0.0906 | 0.1455 | -0.6139 | 0.1107 | 0.4733 | 0.1243 |
| F12 | x | 2.8111 | 1.2240 | 0.1752 | 0.0313 | 0.1792 | 0.5438 |
| F12 | y | -0.1099 | -0.5902 | -0.3921 | 0.0556 | -0.0637 | 0.4034 |
| F12 | z | -0.1816 | -0.3022 | 0.1040 | -0.0887 | 0.2374 | 0.0543 |
| F13 | x | -2.8111 | -1.2240 | -0.1752 | -0.0313 | -0.1792 | -0.5438 |
| F13 | y | 0.1099 | 0.5902 | 0.3921 | -0.0556 | 0.0637 | -0.4034 |
| F13 | z | 0.1816 | 0.3022 | -0.1040 | 0.0887 | -0.2374 | -0.0543 |
| F14 | x | -1.8674 | -1.2452 | -0.4722 | 0.1037 | 0.3272 | -0.2274 |
| F14 | y | 0.4800 | 1.3179 | 0.5607 | 0.0613 | -0.0137 | -0.3276 |
| F14 | z | -0.0906 | -0.1455 | 0.6139 | -0.1107 | -0.4733 | -0.1243 |
| F15 | x | 0.9585 | 0.0119 | -0.5060 | -0.0795 | -0.2968 | -0.2285 |
| F15 | y | -0.4107 | 0.3180 | -0.0982 | -0.2591 | -0.0171 | 1.0983 |
| F15 | z | -0.2185 | 0.3098 | 0.8788 | -0.2486 | -0.4341 | 0.6310 |
| F16 | x | 1.2425 | 0.8075 | -0.3757 | 0.2979 | 0.1741 | -0.5309 |
| F16 | y | -0.3843 | 0.3713 | 0.0012 | 0.0396 | 0.3845 | 1.3458 |
| F16 | z | 1.1678 | 0.4801 | -0.6573 | -0.5274 | -0.3227 | -0.3336 |
| Ag1 | x | 0.4429 | 0.3350 | 0.1762 | -0.0955 | 0.2354 | -0.1994 |
| Ag1 | y | 0.0911 | 0.2466 | 0.0212 | -0.4098 | -0.0550 | 0.0370 |
| Ag1 | z | 0.5908 | -0.0443 | 1.1548 | -0.0997 | 0.1287 | -0.4721 |
| Ag2 | x | -0.4429 | -0.3350 | -0.1762 | 0.0955 | -0.2354 | 0.1994 |
| Ag2 | y | -0.0911 | -0.2466 | -0.0212 | 0.4098 | 0.0550 | -0.0370 |
| Ag2 | z | -0.5908 | 0.0443 | -1.1548 | 0.0997 | -0.1287 | 0.4721 |
| Ag3 | x | 0.0000 | 0.0000 | 0.0000 | 0.0000 | 0.0000 | 0.0000 |
| Ag3 | y | 0.0000 | 0.0000 | 0.0000 | 0.0000 | 0.0000 | 0.0000 |
| Ag3 | z | 0.0000 | 0.0000 | 0.0000 | 0.0000 | 0.0000 | 0.0000 |
| Ag4 | x | 0.0000 | 0.0000 | 0.0000 | 0.0000 | 0.0000 | 0.0000 |
| Ag4 | y | 0.0000 | 0.0000 | 0.0000 | 0.0000 | 0.0000 | 0.0000 |
| Ag4 | z | 0.0000 | 0.0000 | 0.0000 | 0.0000 | 0.0000 | 0.0000 |
| Ag5 | x | -0.1272 | -0.7559 | 0.2302 | -0.1036 | -0.2130 | 0.0751 |
| Ag5 | y | -0.6613 | -0.3949 | -0.2937 | 0.0070 | 0.0202 | -0.5350 |
| Ag5 | z | 0.0241 | 0.0508 | -0.3258 | 0.3068 | 0.4978 | -0.2079 |
| Ag6 | x | 0.1176 | -1.0405 | 0.2141 | -0.1978 | -0.0071 | 0.0149 |
| Ag6 | y | -0.9303 | -0.5041 | -0.5221 | -0.2858 | -0.3594 | -0.6211 |
| Ag6 | z | -0.1790 | -0.1334 | -0.4389 | 0.5910 | 0.7277 | 0.0950 |
| Ag7 | x | -0.1176 | 1.0405 | -0.2141 | 0.1978 | 0.0071 | -0.0149 |
| Ag7 | y | 0.9303 | 0.5041 | 0.5221 | 0.2858 | 0.3594 | 0.6211 |
| Ag7 | z | 0.1790 | 0.1334 | 0.4389 | -0.5910 | -0.7277 | -0.0950 |
| Ag8 | x | 0.1272 | 0.7559 | -0.2302 | 0.1036 | 0.2130 | -0.0751 |
| Ag8 | y | 0.6613 | 0.3949 | 0.2937 | -0.0070 | -0.0202 | 0.5350 |
| Ag8 | z | -0.0241 | -0.0508 | 0.3258 | -0.3068 | -0.4978 | 0.2079 |

Summing over the atoms with a mode's eigenvector, over the roots of the masses, gives its Raman tensor, in Å²/√amu. A degenerate mode has one for each partner.

| cm⁻¹ | Symmetry | xx | yy | zz | yz | xz | xy |
| --- | --- | --- | --- | --- | --- | --- | --- |
| 33.5 | Ag | 0.040 | 0.077 | -0.018 | -0.023 | -0.016 | 0.016 |
| 42.7 | Ag | 0.025 | -0.009 | 0.108 | -0.008 | 0.047 | -0.075 |
| 43.6 | Ag | -0.099 | 0.039 | -0.020 | 0.009 | -0.045 | 0.029 |
| 48.5 | Ag | 0.066 | -0.034 | 0.089 | 0.001 | -0.031 | -0.019 |
| 51.9 | Ag | -0.006 | 0.168 | 0.125 | 0.020 | 0.041 | 0.030 |
| 64.0 | Ag | -0.197 | -0.232 | -0.159 | -0.055 | -0.044 | -0.203 |
| 73.5 | Ag | 0.062 | 0.029 | 0.023 | -0.039 | 0.003 | 0.009 |
| 76.5 | Ag | -0.139 | -0.118 | 0.161 | -0.058 | -0.024 | -0.018 |
| 79.9 | Ag | 0.048 | -0.007 | -0.086 | -0.006 | -0.002 | -0.005 |
| 85.5 | Ag | 0.051 | 0.048 | -0.115 | 0.007 | 0.057 | 0.008 |
| 101.0 | Ag | -0.077 | -0.075 | 0.068 | 0.024 | 0.000 | 0.046 |
| 119.3 | Ag | 0.050 | 0.039 | -0.022 | -0.061 | -0.067 | 0.055 |
| 123.9 | Ag | 0.145 | 0.131 | 0.003 | 0.017 | 0.067 | 0.018 |
| 129.9 | Ag | 0.140 | 0.204 | 0.050 | 0.016 | 0.012 | 0.065 |
| 135.9 | Ag | 0.052 | -0.054 | -0.042 | -0.022 | 0.069 | -0.018 |
| 143.8 | Ag | -0.008 | 0.017 | 0.002 | -0.006 | -0.036 | -0.116 |
| 157.8 | Ag | -0.269 | -0.210 | -0.024 | 0.033 | -0.098 | -0.107 |
| 163.7 | Ag | -0.290 | -0.169 | 0.099 | 0.034 | 0.042 | -0.042 |
| 169.2 | Ag | 0.211 | 0.210 | -0.070 | 0.065 | 0.062 | 0.045 |
| 196.9 | Ag | -0.024 | -0.009 | -0.032 | -0.040 | 0.011 | -0.015 |
| 261.6 | Ag | 0.488 | 0.042 | -0.048 | -0.110 | -0.199 | -0.373 |
| 273.6 | Ag | -0.100 | 0.193 | -0.037 | -0.184 | -0.053 | 0.331 |
| 286.1 | Ag | 0.253 | 0.107 | -0.362 | 0.079 | 0.113 | -0.317 |
| 299.0 | Ag | -0.160 | -0.009 | 0.207 | 0.116 | 0.081 | 0.034 |
| 306.3 | Ag | 0.272 | -0.102 | 0.097 | 0.029 | 0.037 | 0.405 |
| 312.8 | Ag | 0.084 | 0.008 | -0.108 | 0.013 | 0.028 | 0.024 |
| 332.2 | Ag | -0.259 | -0.239 | 0.020 | -0.036 | 0.040 | -0.052 |
| 390.4 | Ag | -0.110 | -0.233 | -0.138 | 0.068 | 0.079 | -0.059 |
| 446.3 | Ag | 0.160 | -0.053 | -0.087 | 0.048 | -0.039 | -0.143 |
| 475.4 | Ag | -0.009 | 0.061 | 0.144 | 0.136 | 0.026 | 0.027 |
| 491.0 | Ag | -0.144 | 0.082 | 0.331 | -0.033 | 0.062 | 0.138 |
| 553.4 | Ag | 0.080 | 0.057 | -0.022 | 0.033 | 0.121 | 0.013 |
| 563.1 | Ag | 0.147 | 0.119 | 0.063 | -0.089 | -0.094 | 0.035 |
| 615.2 | Ag | 0.264 | 0.485 | 0.583 | -0.064 | 0.003 | -0.028 |
| 739.7 | Ag | 1.024 | 0.884 | 1.102 | -0.003 | 0.105 | -0.025 |
| 797.2 | Ag | -0.057 | 0.009 | 0.130 | -0.036 | 0.055 | -0.090 |
| 934.9 | Ag | 0.126 | 0.200 | 0.005 | 0.156 | -0.009 | 0.082 |
| 956.0 | Ag | 0.599 | 0.579 | -0.328 | -0.071 | -0.173 | 0.323 |
| 988.3 | Ag | -0.312 | 0.146 | 0.146 | -0.136 | -0.295 | -0.102 |
| 1066.0 | Ag | -0.467 | -0.075 | -0.076 | -0.165 | -0.072 | -0.087 |
| 1126.1 | Ag | -0.118 | -0.264 | -0.700 | -0.314 | -0.306 | 0.013 |
| 1151.4 | Ag | 0.352 | 0.643 | 0.695 | 0.173 | 0.109 | 0.101 |

## The lines of a powder

A powder sees only a tensor's mean a and its anisotropy γ, summed in squares over any partners. The activity, here for each primitive cell, is 45a² + 7γ², and the depolarisation ratio is 3γ²/(45a² + 4γ²), which is 0.75 unless the mode keeps the whole symmetry. For the strongest line, at 64 cm⁻¹ (Ag), a² = 0.0383 and γ² = 0.1429 Å⁴/amu, so 45a² + 7γ² = 2.73. A line's area is the activity times (ν₀ − ν)⁴ (n + 1)/ν, where ν₀ is the laser's 18,797 cm⁻¹ and n is the mode's occupation, here 2.782 at 300 K. As the share of the light that is sent straight back, this line's is 31.6 × 10⁻⁹ per cm and steradian.

| cm⁻¹ | Symmetry | a² | γ² | Activity (Å⁴/amu) | Depolarisation | Area (strongest = 100) | Kinetic energy and motion |
| --- | --- | --- | --- | --- | --- | --- | --- |
| 33.5 | Ag | 0.0011 | 0.0099 | 0.118 | 0.34 | 14.8 | Ag 76%, F 22% |
| 42.7 | Ag | 0.0017 | 0.0345 | 0.318 | 0.48 | 25.2 | Ag 77%, F 22% |
| 43.6 | Ag | 0.0007 | 0.0233 | 0.195 | 0.56 | 14.7 | Ag 78%, F 20% |
| 48.5 | Ag | 0.0016 | 0.0169 | 0.192 | 0.36 | 11.9 | Ag 80%, F 19% |
| 51.9 | Ag | 0.0092 | 0.0334 | 0.646 | 0.18 | 35.1 | Ag 76%, F 22% |
| 64.0 | Ag | 0.0383 | 0.143 | 2.73 | 0.19 | 100.0 | Ag 69%, F 28% |
| 73.5 | Ag | 0.0014 | 0.0061 | 0.107 | 0.21 | 3.0 | Ag 72%, F 23% |
| 76.5 | Ag | 0.0010 | 0.0968 | 0.723 | 0.67 | 19.1 | F 50%, Ag 40% |
| 79.9 | Ag | 0.0002 | 0.0138 | 0.106 | 0.63 | 2.6 | F 56%, Ag 36% |
| 85.5 | Ag | 0 | 0.0374 | 0.263 | 0.74 | 5.7 | F 55%, Ag 38% |
| 101.0 | Ag | 0.0008 | 0.0288 | 0.237 | 0.57 | 3.8 | F 72%, Ag 22% |
| 119.3 | Ag | 0.0005 | 0.0382 | 0.290 | 0.66 | 3.4 | Ag 76%, F 22% |
| 123.9 | Ag | 0.0086 | 0.0338 | 0.625 | 0.19 | 6.9 | F 60%, O 18%, Ag 18%; stretches Ag–F |
| 129.9 | Ag | 0.0173 | 0.0319 | 1.00 | 0.11 | 10.2 | F 66%, Ag 27%; stretches Ag–F |
| 135.9 | Ag | 0.0002 | 0.0271 | 0.200 | 0.69 | 1.9 | F 79%; stretches Ag–F |
| 143.8 | Ag | 0 | 0.0446 | 0.313 | 0.75 | 2.7 | F 89%; stretches Ag–F |
| 157.8 | Ag | 0.0282 | 0.115 | 2.08 | 0.20 | 15.1 | F 76%; stretches Ag–F |
| 163.7 | Ag | 0.0144 | 0.133 | 1.58 | 0.34 | 10.8 | F 77%, Ag 22%; stretches Ag–F |
| 169.2 | Ag | 0.0137 | 0.109 | 1.38 | 0.31 | 8.9 | F 75%, Ag 21%; stretches Ag–F |
| 196.9 | Ag | 0.0005 | 0.0064 | 0.0659 | 0.41 | 0.3 | F 67% |
| 261.6 | Ag | 0.0259 | 0.820 | 6.90 | 0.55 | 22.0 | F 91%; stretches Ag–F |
| 273.6 | Ag | 0.0003 | 0.511 | 3.59 | 0.74 | 10.7 | F 94%; stretches Ag–F |
| 286.1 | Ag | 0 | 0.668 | 4.68 | 0.75 | 13.0 | F 91%; stretches Ag–F |
| 299.0 | Ag | 0.0002 | 0.165 | 1.16 | 0.74 | 3.0 | F 94%; stretches Ag–F |
| 306.3 | Ag | 0.0079 | 0.603 | 4.57 | 0.65 | 11.4 | F 97%; bends B₂OF₆ groups |
| 312.8 | Ag | 0 | 0.0327 | 0.230 | 0.74 | 0.6 | F 95%; bends B₂OF₆ groups |
| 332.2 | Ag | 0.0254 | 0.0894 | 1.77 | 0.18 | 3.9 | F 96%; bends B₂OF₆ groups |
| 390.4 | Ag | 0.0257 | 0.0555 | 1.54 | 0.12 | 2.7 | F 80%, O 19%; bends B₂OF₆ groups |
| 446.3 | Ag | 0 | 0.126 | 0.885 | 0.75 | 1.3 | F 85%; bends B₂OF₆ groups |
| 475.4 | Ag | 0.0043 | 0.0771 | 0.731 | 0.46 | 1.0 | F 89%; bends B₂OF₆ groups |
| 491.0 | Ag | 0.0080 | 0.241 | 2.05 | 0.55 | 2.6 | F 90%; bends B₂OF₆ groups |
| 553.4 | Ag | 0.0015 | 0.0561 | 0.461 | 0.58 | 0.5 | F 61%, O 36%; bends B₂OF₆ groups |
| 563.1 | Ag | 0.0121 | 0.0594 | 0.959 | 0.23 | 1.0 | F 67%, B 17%, O 16%; bends B₂OF₆ groups |
| 615.2 | Ag | 0.197 | 0.0952 | 9.54 | 0.03 | 9.0 | F 67%, O 26%; bends B₂OF₆ groups |
| 739.7 | Ag | 1.01 | 0.0713 | 45.8 | 0.00 | 34.2 | F 63%, O 35%; stretches B–O symmetrically |
| 797.2 | Ag | 0.0007 | 0.0639 | 0.480 | 0.66 | 0.3 | F 59%, B 24%, O 16%; stretches B–F symmetrically |
| 934.9 | Ag | 0.0123 | 0.123 | 1.41 | 0.35 | 0.8 | B 80%, F 20%; stretches B–F out of phase |
| 956.0 | Ag | 0.0801 | 1.26 | 12.4 | 0.44 | 6.7 | B 80%, F 19%; stretches B–F out of phase |
| 988.3 | Ag | 0 | 0.557 | 3.90 | 0.75 | 2.0 | B 81%, F 18%; stretches B–F out of phase |
| 1066.0 | Ag | 0.0424 | 0.273 | 3.82 | 0.27 | 1.8 | B 81%, F 15%; stretches B–F out of phase |
| 1126.1 | Ag | 0.130 | 0.852 | 11.8 | 0.28 | 5.2 | B 62%, O 35%; stretches B–O |
| 1151.4 | Ag | 0.317 | 0.259 | 16.1 | 0.05 | 6.9 | B 71%, O 25% |

The Raman tensors are static ones, which hold for a laser well below the crystal's electronic transitions. On its k-mesh, r²SCAN+rVV10 gives 1.38 eV for both the gap and the smallest direct gap. The r²SCAN run for the field gives a gap of 1.43 eV on its own mesh. HSE06 gives 2.81 eV, on the mesh of its run in a field. The laser's 2.33 eV lies within the range of these gaps, so the light may be absorbed, and the scattering may be resonant or nearly so.

These gaps are only a guide to where absorption starts, since semilocal functionals tend to make gaps too small, a k-mesh can miss the band edges, and excitons are left out. The modes' frequencies and symmetries don't depend on the laser, but the strengths are those of scattering far from resonance, and a spectrum measured with this laser may have different ones.

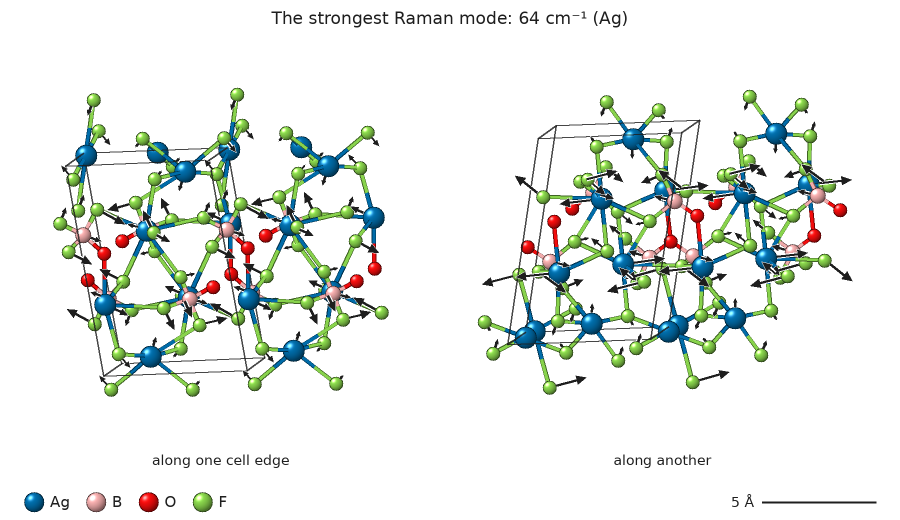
The strongest Raman mode of polymorph S38 of Ag4B2OF8, at 64 cm⁻¹ (Ag). Its kinetic energy and motion: Ag 69%, F 28%. The arrows give the atoms' displacements, much enlarged and seen along two edges of the cell. Those under 15% of the largest are left out.

With each line a Lorentzian of 6 cm⁻¹, an assumed width, the spectrum's peaks are as follows, in % of the tallest.

| cm⁻¹ | Height |
| --- | --- |
| 34 | 20.1 |
| 43 | 46.7 |
| 52 | 48.7 |
| 64 | 100.0 |
| 76 | 27.7 |
| 84 | 10.9 |
| 101 | 5.5 |
| 124 | 10.4 |
| 130 | 12.5 |
| 144 | 4.7 |
| 158 | 17.7 |
| 164 | 15.6 |
| 169 | 12.4 |
| 197 | 0.8 |
| 262 | 21.8 |
| 274 | 12.3 |
| 286 | 13.7 |
| 300 | 5.5 |
| 306 | 11.9 |
| 332 | 4.1 |
| 390 | 2.7 |
| 446 | 1.3 |
| 476 | 1.1 |
| 491 | 2.6 |
| 554 | 0.6 |
| 563 | 1.1 |
| 615 | 8.6 |
| 740 | 32.6 |
| 797 | 0.4 |
| 935 | 0.9 |
| 956 | 6.4 |
| 988 | 2.0 |
| 1066 | 1.7 |
| 1126 | 5.0 |
| 1152 | 6.6 |

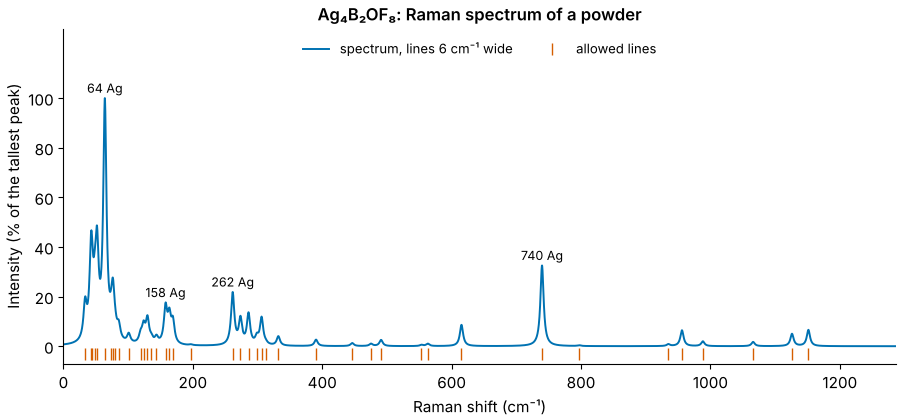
The Stokes Raman spectrum of a powder of polymorph S38 of Ag4B2OF8, for a laser at 532 nm and 300 K, with resonance left out, with an assumed width of 6 cm⁻¹. The ticks mark every real line that symmetry allows.

## Error bars

The program's estimate of 0.0188 Å² is 1% of the largest slope, 2.81 Å². An area goes as a slope's square, so the strongest lines' areas are within about 2%, and weak lines' less well.

The error bars are numerical, and rounded up. They leave out the functional's own error, which is usually the larger, and all effects of temperature.

```
Our DFT code, r²SCAN, the Raman tensors by third-order perturbation theory: 30 atoms (P-1 at rest), 4×4×3 k-points, 500 eV, 32 s on one NVIDIA H100 GPU
```

## Limits

The polarisability is the static one. Widths are assumed, and overtones and longitudinal lines are left out.
